# Adsorption of small molecules: LuTiFeIrPt, polymorph F2

LuTiFeIrPt is treated as an alloy, with no charges.

## Set-up

The slabs are cut from F2-1, the ordering of polymorph F2 that stands for the most weight at 300 K, 67%. Its indices are those of the surface energies.

The adsorption energy is E = E_both − E_slab − E_molecule, which is negative where the molecule binds. It bears on how the crystal takes to air, and on its use as a sensor or a catalyst.

The face is (1 −1 0), on its best cut. It is in a slab of 80 atoms whose surface cell is 9.65 by 9.65 Å at 119.2°, with one molecule in it. The sites are searched in PET-MAD, an open machine-learned potential trained on r²SCAN, with the D3 dispersion correction added. D3 alone treats Fe as Cu, Ir as Au and Pt as Au. In each try the molecule is turned at random, lowered at a random place until it touches, and relaxed together with 6 of the slab's atoms. Those over 4 Å under the top are held. So are the magnetic atoms and their nearest neighbours, out to 1.15 times each one's shortest distance, where PET-OMat had relaxed them, since PET-MAD has no spin. Any binding to them is therefore unsure, in either direction. Water is also started split, as OH and H. A molecule counts as split if its own bonds have changed. After each try the molecule is taken away and the face relaxed again. If that lies over 0.05 eV under the clean face, the molecule has also set off a change of the face, and E_slab is the changed face's energy. A try doesn't count if it gains over 6 eV, if it only swaps an H with the slab, or if the molecule or a piece of it ends over 4.5 Å from the slab.

## The search

PET-MAD returned −645.1416 eV for the clean slab, and the following for the molecules alone.

| Molecule | Energy (eV) | Bonds (Å) |
| --- | --- | --- |
| H₂O | −15.3019 | O–H 0.96, O–H 0.96 |
| CO₂ | −24.7570 | C–O 1.16, C–O 1.16 |
| CO | −16.0395 | O–C 1.13 |
| NH₃ | −20.7768 | N–H 1.01, N–H 1.01, N–H 1.01 |

### H₂O

The contacts are the shortest distance from each of the molecule's elements to the slab, and name the molecule's atom first. The height is its mean above the face's outermost atom.

| Started | Ended | Energy (eV) | E_slab (eV) | Adsorption energy (eV) | Its bonds (Å) | Closest contacts (Å) | Height (Å) | Face's largest move (Å) | Counts |
| --- | --- | --- | --- | --- | --- | --- | --- | --- | --- |
| split | split | −662.4042 | −645.1416 | −1.961 | O–H 0.96 | H–Pt 1.67, O–Lu 2.15 | 0.83 | 0.22 | yes |
| split | split | −662.2120 | −645.1416 | −1.768 | H–H 0.76 | O–Ti 1.92, H–Lu 2.42 | 0.93 | 0.16 | yes |
| split | split | −662.1835 | −645.1416 | −1.740 | O–H 0.97 | H–Ir 1.68, O–Ti 2.09 | 0.29 | 0.14 | yes |
| split | split | −662.1834 | −645.1416 | −1.740 | O–H 0.97 | H–Ir 1.68, O–Ti 2.09 | 0.29 | 0.15 | yes |
| split | split | −662.1287 | −645.1416 | −1.685 | O–H 0.96 | H–Ir 1.68, O–Lu 2.20 | 0.78 | 0.19 | yes |
| split | split | −661.9814 | −645.1416 | −1.538 | O–H 0.96 | H–Ir 1.68, O–Lu 2.12 | 0.87 | 0.19 | yes |
| split | split | −661.9569 | −645.1416 | −1.513 | O–H 0.96 | H–Pt 1.69, O–Lu 2.12 | 0.44 | 0.17 | yes |
| split | split | −661.8147 | −645.1416 | −1.371 | O–H 0.96 | H–Pt 1.63, O–Lu 2.15 | 1.30 | 0.33 | yes |
| split | split | −661.7586 | −645.1416 | −1.315 | O–H 0.96 | H–Pt 1.75, O–Lu 2.16 | 0.92 | 0.19 | yes |
| split | split | −661.7513 | −645.1416 | −1.308 | O–H 0.96 | H–Ir 1.65, O–Lu 2.13 | 1.45 | 0.33 | yes |
| split | split | −661.5976 | −645.1416 | −1.154 | O–H 0.96 | H–Pt 1.67, O–Lu 2.16 | 0.85 | 0.23 | yes |
| split | split | −661.5520 | −645.1416 | −1.108 | O–H 0.96 | H–Pt 1.72, O–Lu 2.13 | 0.93 | 0.21 | yes |
| split | split | −661.5057 | −645.1416 | −1.062 | O–H 0.95 | H–Pt 1.64, O–Lu 1.98 | 1.74 | 0.48 | yes |
| whole | whole | −661.4389 | −645.1416 | −0.995 | O–H 0.97, O–H 1.00 | O–Lu 2.31, H–Lu 2.53 | 1.18 | 0.11 | yes |
| whole | whole | −661.4294 | −645.1416 | −0.986 | O–H 0.97, O–H 0.98 | O–Lu 2.36, H–Pt 2.56 | 1.61 | 0.17 | yes |
| whole | whole | −661.4190 | −645.1416 | −0.975 | O–H 0.97, O–H 0.98 | O–Lu 2.34, H–Lu 2.62 | 1.74 | 0.16 | yes |
| whole | whole | −661.4079 | −645.1416 | −0.964 | O–H 0.96, O–H 1.00 | O–Lu 2.32, H–Pt 2.52 | 1.39 | 0.11 | yes |
| whole | whole | −661.4048 | −645.1416 | −0.961 | O–H 0.96, O–H 0.99 | O–Lu 2.34, H–Lu 2.59 | 1.63 | 0.16 | yes |
| whole | whole | −661.3947 | −645.1416 | −0.951 | O–H 0.97, O–H 0.98 | O–Lu 2.35, H–Lu 2.61 | 1.40 | 0.16 | yes |
| whole | whole | −661.3939 | −645.1416 | −0.950 | O–H 0.97, O–H 0.98 | O–Lu 2.35, H–Lu 2.62 | 1.46 | 0.18 | yes |
| whole | whole | −661.3916 | −645.1416 | −0.948 | O–H 0.96, O–H 0.98 | O–Lu 2.34, H–Lu 2.64 | 1.82 | 0.13 | yes |
| whole | whole | −661.3905 | −645.1416 | −0.947 | O–H 0.96, O–H 0.98 | O–Lu 2.34, H–Lu 2.63 | 1.80 | 0.12 | yes |
| whole | whole | −661.3857 | −645.1416 | −0.942 | O–H 0.97, O–H 0.97 | O–Lu 2.34, H–Lu 2.69 | 1.82 | 0.11 | yes |
| whole | whole | −661.3710 | −645.1416 | −0.928 | O–H 0.96, O–H 0.98 | O–Lu 2.34, H–Lu 2.67 | 1.84 | 0.10 | yes |
| whole | whole | −661.3681 | −645.1416 | −0.925 | O–H 0.96, O–H 0.98 | O–Lu 2.34, H–Lu 2.63 | 1.74 | 0.11 | yes |
| whole | whole | −660.7482 | −645.1416 | −0.305 | O–H 0.96, O–H 0.96 | O–Pt 2.59, H–Pt 2.82 | 2.64 | 0.03 | yes |
| whole | whole | −660.7429 | −645.1416 | −0.299 | O–H 0.96, O–H 0.96 | O–Pt 2.64, H–Pt 2.77 | 2.61 | 0.04 | yes |
| split | split | −660.6889 | −645.1416 | −0.245 | O–H 0.97 | H–Lu 2.01, O–Lu 2.16 | 1.50 | 0.34 | yes, though still falling |

### CO₂

| Started | Ended | Energy (eV) | E_slab (eV) | Adsorption energy (eV) | Its bonds (Å) | Closest contacts (Å) | Height (Å) | Face's largest move (Å) | Counts |
| --- | --- | --- | --- | --- | --- | --- | --- | --- | --- |
| whole | whole | −672.3956 | −645.1416 | −2.497 | C–O 1.27, C–O 1.28 | C–Pt 2.07, O–Lu 2.16 | 0.87 | 0.27 | yes |
| whole | whole | −672.3428 | −645.1416 | −2.444 | C–O 1.27, C–O 1.28 | C–Pt 2.08, O–Lu 2.16 | 0.87 | 0.20 | yes |
| whole | whole | −671.5225 | −645.1416 | −1.624 | C–O 1.22, C–O 1.29 | C–Ir 2.06, O–Lu 2.11 | 1.88 | 0.22 | yes |
| whole | whole | −671.5039 | −645.1416 | −1.605 | C–O 1.23, C–O 1.28 | C–Ir 2.06, O–Lu 2.12 | 1.87 | 0.20 | yes, though still falling |
| whole | whole | −671.2596 | −645.1416 | −1.361 | C–O 1.21, C–O 1.28 | C–Pt 2.10, O–Lu 2.13 | 1.88 | 0.21 | yes |
| whole | whole | −671.2059 | −645.1416 | −1.307 | C–O 1.21, C–O 1.27 | C–Pt 2.09, O–Lu 2.14 | 1.83 | 0.20 | yes |
| whole | whole | −671.2057 | −645.1416 | −1.307 | C–O 1.21, C–O 1.27 | C–Pt 2.09, O–Lu 2.14 | 1.83 | 0.20 | yes |
| whole | whole | −671.0931 | −645.1416 | −1.195 | C–O 1.21, C–O 1.27 | C–Pt 2.10, O–Lu 2.14 | 1.88 | 0.30 | yes |
| whole | whole | −670.5626 | −645.1416 | −0.664 | C–O 1.15, C–O 1.17 | O–Lu 2.48, C–Lu 3.22 | 2.07 | 0.08 | yes |
| whole | whole | −670.5477 | −645.1416 | −0.649 | C–O 1.15, C–O 1.18 | O–Lu 2.42, C–Lu 3.11 | 2.02 | 0.10 | yes, though still falling |
| whole | whole | −670.5207 | −645.1416 | −0.622 | C–O 1.18, C–O 1.20 | O–Lu 2.50, C–Lu 2.97 | 1.61 | 0.20 | yes, though still falling |
| whole | whole | −670.4918 | −645.1416 | −0.593 | C–O 1.15, C–O 1.18 | O–Lu 2.43, C–Lu 3.14 | 1.99 | 0.09 | yes |
| whole | whole | −670.4741 | −645.1416 | −0.576 | C–O 1.15, C–O 1.17 | O–Lu 2.47, C–Lu 3.20 | 2.07 | 0.09 | yes |
| whole | whole | −670.2572 | −645.1416 | −0.359 | C–O 1.16, C–O 1.16 | C–Pt 3.05, O–Pt 3.13 | 2.94 | 0.04 | yes |

### CO

| Started | Ended | Energy (eV) | E_slab (eV) | Adsorption energy (eV) | Its bonds (Å) | Closest contacts (Å) | Height (Å) | Face's largest move (Å) | Counts |
| --- | --- | --- | --- | --- | --- | --- | --- | --- | --- |
| whole | whole | −663.3306 | −645.1416 | −2.150 | O–C 1.17 | C–Ir 1.88, O–Ir 3.05 | 0.94 | 0.20 | yes |
| whole | whole | −663.2822 | −645.1416 | −2.101 | O–C 1.20 | C–Ir 2.03, O–Ir 2.92 | 1.05 | 0.30 | yes |
| whole | whole | −663.2819 | −645.1416 | −2.101 | O–C 1.20 | C–Ir 2.03, O–Ir 2.92 | 1.05 | 0.30 | yes |
| whole | whole | −663.2087 | −645.1416 | −2.028 | O–C 1.19 | C–Ir 1.84, O–Lu 2.41 | 1.38 | 0.37 | yes |
| whole | whole | −663.2083 | −645.1416 | −2.027 | O–C 1.19 | C–Ir 1.84, O–Lu 2.42 | 1.39 | 0.36 | yes |
| whole | whole | −662.7410 | −645.1416 | −1.560 | O–C 1.19 | C–Pt 1.87, O–Lu 2.49 | 0.77 | 0.16 | yes |
| whole | whole | −662.7319 | −645.1416 | −1.551 | O–C 1.18 | C–Pt 1.96, O–Pt 3.08 | 1.03 | 0.17 | yes, though still falling |
| whole | whole | −662.6386 | −645.1416 | −1.458 | O–C 1.23 | C–Ti 2.02, O–Lu 2.44 | 0.25 | 0.12 | yes, though still falling |
| whole | whole | −662.6044 | −645.1416 | −1.423 | O–C 1.15 | C–Pt 1.89, O–Pt 3.04 | 2.43 | 0.17 | yes |
| whole | whole | −662.4967 | −645.1416 | −1.316 | O–C 1.19 | C–Pt 1.88, O–Lu 2.49 | 1.54 | 0.24 | yes |
| whole | whole | −662.3816 | −645.1416 | −1.201 | O–C 1.19 | C–Pt 1.89, O–Lu 2.47 | 1.59 | 0.18 | yes |
| whole | whole | −662.2242 | −645.1416 | −1.043 | O–C 1.16 | C–Pt 2.20, O–Pt 2.83 | 1.92 | 0.12 | yes |
| whole | whole | −662.1844 | −645.1416 | −1.003 | O–C 1.16 | C–Pt 2.20, O–Pt 2.82 | 1.85 | 0.11 | yes |
| whole | whole | −661.8845 | −645.1416 | −0.703 | O–C 1.15 | C–Lu 2.41, O–Lu 3.56 | 1.45 | 0.06 | yes, though still falling |

### NH₃

| Started | Ended | Energy (eV) | E_slab (eV) | Adsorption energy (eV) | Its bonds (Å) | Closest contacts (Å) | Height (Å) | Face's largest move (Å) | Counts |
| --- | --- | --- | --- | --- | --- | --- | --- | --- | --- |
| whole | whole | −667.0718 | −645.1416 | −1.153 | N–H 1.01, N–H 1.02, N–H 1.02 | N–Lu 2.41, H–Lu 2.81 | 1.78 | 0.09 | yes |
| whole | whole | −667.0663 | −645.1416 | −1.148 | N–H 1.01, N–H 1.02, N–H 1.02 | N–Lu 2.41, H–Lu 2.83 | 1.90 | 0.10 | yes |
| whole | whole | −667.0641 | −645.1416 | −1.146 | N–H 1.01, N–H 1.01, N–H 1.02 | N–Lu 2.42, H–Lu 2.85 | 1.94 | 0.10 | yes |
| whole | whole | −667.0640 | −645.1416 | −1.146 | N–H 1.01, N–H 1.01, N–H 1.02 | N–Lu 2.42, H–Lu 2.84 | 1.93 | 0.10 | yes |
| whole | whole | −667.0608 | −645.1416 | −1.142 | N–H 1.01, N–H 1.01, N–H 1.02 | N–Lu 2.42, H–Lu 2.80 | 1.86 | 0.08 | yes |
| whole | whole | −667.0560 | −645.1416 | −1.138 | N–H 1.01, N–H 1.01, N–H 1.01 | N–Lu 2.41, H–Lu 2.88 | 2.03 | 0.09 | yes |
| whole | whole | −667.0544 | −645.1416 | −1.136 | N–H 1.01, N–H 1.01, N–H 1.01 | N–Lu 2.42, H–Lu 2.84 | 2.07 | 0.10 | yes |
| whole | whole | −667.0495 | −645.1416 | −1.131 | N–H 1.01, N–H 1.01, N–H 1.01 | N–Lu 2.42, H–Lu 2.82 | 2.05 | 0.12 | yes |
| whole | whole | −667.0485 | −645.1416 | −1.130 | N–H 1.01, N–H 1.01, N–H 1.02 | N–Lu 2.40, H–Lu 2.85 | 1.89 | 0.07 | yes |
| whole | whole | −667.0429 | −645.1416 | −1.125 | N–H 1.01, N–H 1.01, N–H 1.02 | N–Lu 2.40, H–Lu 2.86 | 1.90 | 0.08 | yes |
| whole | whole | −666.6725 | −645.1416 | −0.754 | N–H 1.01, N–H 1.01, N–H 1.02 | N–Ir 2.29, H–Ir 2.69 | 1.97 | 0.27 | yes |
| whole | whole | −666.5182 | −645.1416 | −0.600 | N–H 1.01, N–H 1.01, N–H 1.01 | N–Pt 2.36, H–Pt 2.84 | 2.60 | 0.05 | yes |
| whole | whole | −666.4854 | −645.1416 | −0.567 | N–H 1.01, N–H 1.01, N–H 1.01 | N–Pt 2.38, H–Pt 2.89 | 2.61 | 0.05 | yes |
| whole | whole | −666.2755 | −645.1416 | −0.357 | N–H 1.01, N–H 1.02, N–H 1.02 | H–Ir 2.46, N–Ir 3.47 | 2.16 | 0.02 | yes |

For the most strongly bound try, CO₂, E = −672.3956 − (−645.1416) − (−24.7570) = −2.497 eV. The whole search took 8 minutes on a machine with 60 CPU cores.

## Result

| Molecule | PET-MAD (eV) | Closest contacts (Å) |
| --- | --- | --- |
| CO₂ | −2.50 | C–Pt 2.07, O–Lu 2.16 |
| CO | −2.15 | C–Ir 1.88, O–Ir 3.05 |
| H₂O, split | −1.96 | H–Pt 1.67, O–Lu 2.15 |
| NH₃ | −1.15 | N–Lu 2.41, H–Lu 2.81 |
| H₂O | −1.00 | O–Lu 2.31, H–Lu 2.53 |

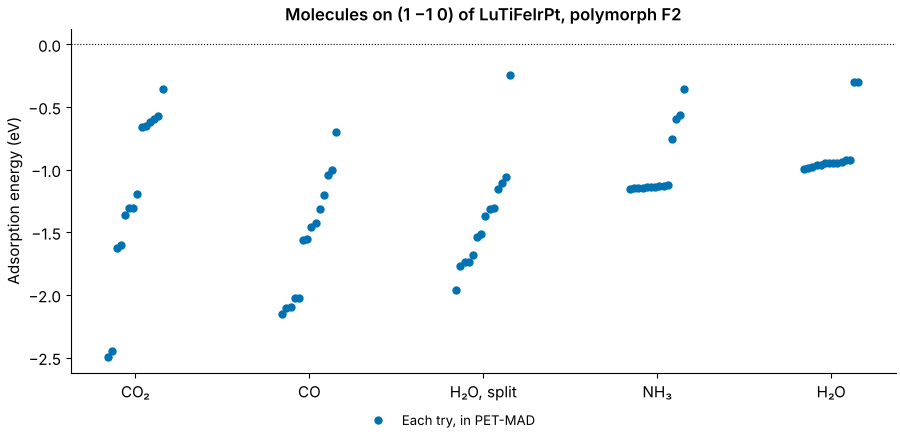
The adsorption energy at the end of each try that counts. Below zero the molecule is bound.

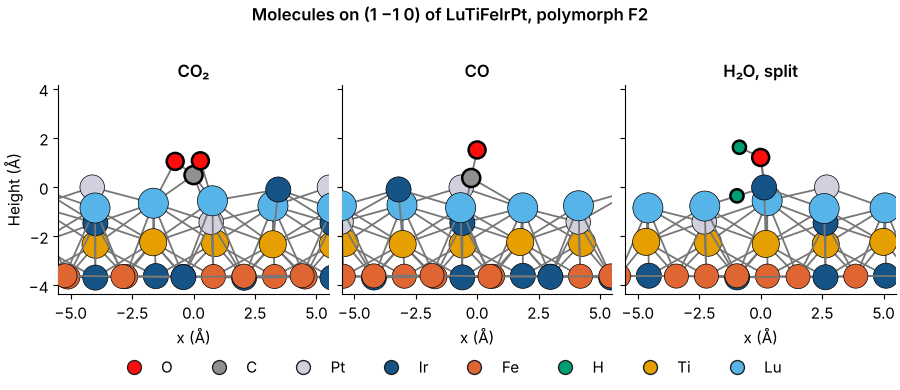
The geometries of the most strongly bound molecules in PET-MAD, seen along y, with a slice of the slab 7.2 Å deep. The molecule's atoms have heavy outlines and are drawn in front, and heights are from the face's outermost atom, which can lie outside the slice.

## Limits

These are static energies at 0 K for one molecule in each cell, with no zero-point energy or entropy. No barrier to splitting was calculated, and a search from random starts can miss the lowest site. Molecules with a spin, such as O₂, were left out, as PET-MAD has none. Spin–orbit coupling is left out, though it is strong in Ir and Pt. No try has a value in DFT, so these have no error bar.

## Warnings and later runs

These are from the report's output for this calculation, and apply here too.

PET-MAD usually overbinds CO₂. On other faces, DFT bound it more weakly in 95% of 257 checks, by a median of 0.15 eV, or 28%.
